# Thermal conductivity of the lattice: YbVPSe2NO13, polymorph F3

The DFT runs are in VASP (r²SCAN+rVV10).

The nominal charges in YbVPSe2NO13 are Yb +3, V +5, P +5, Se +4, N +5 and O -2.

The phonons here are calculated in the learned interatomic potential that was used for the structure search.

Phonons carry heat in two ways. Each mode travels as a particle until it is scattered, which gives κ = Σ c·v·v·τ/V from its heat capacity c, group velocity v and lifetime τ. Where branches lie closer together than their widths, heat also passes between them like a wave. That second part, the coherence, comes from the terms of the Green–Kubo formula that join two different branches at one wave vector, each weighted by a Lorentzian of their difference in frequency with the sum of their widths. It is negligible in simple crystals, but its share grows with temperature, and it can dominate in large or soft cells. Both need the modes' widths, and so the cubic part of the energy.

Polymorph F3's values are those of ordering F3-1 (P1, 38 atoms) alone. It stands for 100% of the weight at 300 K, which is its own and that of any other orderings that weren't calculated and are assigned to it. It is periodic, so disorder among the sites isn't included.

## Polymorph F3

The structure (38 atoms in the primitive cell) is at rest in the potential, and its harmonic constants come from a supercell of 2774 atoms.

### How anharmonic it is

Six supercells were drawn at each temperature from the harmonic phonons' own distribution of displacements, with zero-point motion and without modes under 0.3 THz. The measure is the rms of the force that the harmonic constants miss, over the rms of the whole force. The test's supercell is smaller than the phonons', and has harmonic constants of its own. Perturbation theory is taken here to be rough where that passes 0.4.

| T (K) | All atoms | N | O | P | V | Se | Yb |
| --- | --- | --- | --- | --- | --- | --- | --- |
| 100 | 0.207 | 0.201 | 0.213 | 0.183 | 0.174 | 0.228 | 0.213 |
| 300 | 0.248 | 0.201 | 0.263 | 0.225 | 0.240 | 0.265 | 0.293 |
| 600 | 0.358 | 0.266 | 0.392 | 0.295 | 0.349 | 0.351 | 0.417 |

### Third-order force constants

Each atom of the primitive cell was moved by ±0.03 Å along each axis, together with each atom within 5.31 Å of it, in a supercell of 114 atoms. That took 64,872 supercells. From the force F on a third atom, Φ = −[F(+,+) − F(+,−) − F(−,+) + F(−,−)]/(4h²), where h is the step. The constants were kept for the 44,400 ordered sets of three atoms, the first in the primitive cell, that all lie within that range of one another. They should not depend on the order of the three, and averaging over the orders changed them by 0.26%. They should also sum to zero over any one atom, since moving the whole crystal costs nothing. The cut-off breaks that rule slightly, and restoring it changed them by 0.66%.

### Widths

A mode decays into two others, or merges with one, at a rate given by the golden rule, and its width is that rate over 2π. The sum runs over a mesh of 128 wave vectors, of which 68 are distinct, with tetrahedra for the conservation of energy. Natural isotopes add a width that doesn't depend on temperature. Widths here are full widths in THz, and a lifetime is τ = 1/(2π × width). These are the optical modes at Γ. The rule fails for a mode that is wider than its frequency, and overstates the isotopes' width in a flat branch. No separate long-range electric term is added to the phonons, so the splitting of longitudinal from transverse optical modes is missing at Γ and rough near it.

| Mode | THz | Width at 100 K | 300 K | 600 K | From isotopes | Lifetime at 300 K (ps) |
| --- | --- | --- | --- | --- | --- | --- |
| 4 | 1.41 | 0.0128 | 0.0482 | 0.0992 | 0.0002 | 3.29 |
| 5 | 1.50 | 0.0130 | 0.0506 | 0.1043 | 0.0001 | 3.14 |
| 6 | 1.53 | 0.0093 | 0.0336 | 0.0688 | 0.0002 | 4.71 |
| 7 | 1.83 | 0.0128 | 0.0472 | 0.0970 | 0.0001 | 3.37 |
| 8 | 2.02 | 0.0207 | 0.0772 | 0.1588 | 0.0001 | 2.06 |
| 9 | 2.33 | 0.0163 | 0.0635 | 0.1314 | 0.0003 | 2.49 |
| 10 | 2.36 | 0.0223 | 0.0836 | 0.1723 | 0.0002 | 1.90 |
| 11 | 2.43 | 0.0357 | 0.1318 | 0.2705 | 0.0001 | 1.21 |
| 12 | 2.73 | 0.0247 | 0.0916 | 0.1885 | 0.0002 | 1.73 |
| 13 | 3.01 | 0.0496 | 0.1747 | 0.3573 | 0.0003 | 0.910 |
| 14 | 3.06 | 0.0274 | 0.0999 | 0.2060 | 0.0003 | 1.59 |
| 15 | 3.35 | 0.0269 | 0.0940 | 0.1927 | 0.0006 | 1.68 |
| 16 | 3.53 | 0.0428 | 0.1480 | 0.3026 | 0.0007 | 1.07 |
| 17 | 3.69 | 0.0409 | 0.1474 | 0.3029 | 0.0004 | 1.08 |
| 18 | 3.83 | 0.0385 | 0.1349 | 0.2761 | 0.0005 | 1.18 |
| 19 | 4.08 | 0.0515 | 0.1785 | 0.3650 | 0.0001 | 0.891 |
| 20 | 4.24 | 0.0609 | 0.1998 | 0.4055 | 0.0004 | 0.795 |
| 21 | 4.32 | 0.0560 | 0.1892 | 0.3869 | 0.0006 | 0.838 |
| 22 | 4.34 | 0.0440 | 0.1549 | 0.3189 | 0.0004 | 1.02 |
| 23 | 4.53 | 0.0454 | 0.1602 | 0.3301 | 0.0016 | 0.984 |
| 24 | 4.57 | 0.0517 | 0.1762 | 0.3607 | 0.0006 | 0.900 |
| 25 | 4.59 | 0.0489 | 0.1672 | 0.3450 | 0.0005 | 0.949 |
| 26 | 4.69 | 0.0661 | 0.2131 | 0.4330 | 0.0006 | 0.745 |
| 27 | 4.83 | 0.0438 | 0.1524 | 0.3147 | 0.0004 | 1.04 |
| 28 | 4.84 | 0.0477 | 0.1660 | 0.3413 | 0.0006 | 0.956 |
| 29 | 5.22 | 0.0547 | 0.1772 | 0.3615 | 0.0007 | 0.895 |
| 30 | 5.39 | 0.0468 | 0.1640 | 0.3373 | 0.0014 | 0.962 |
| 31 | 5.44 | 0.0775 | 0.2375 | 0.4783 | 0.0006 | 0.668 |
| 32 | 5.48 | 0.0916 | 0.3058 | 0.6229 | 0.0005 | 0.520 |
| 33 | 5.62 | 0.0610 | 0.1963 | 0.3994 | 0.0004 | 0.809 |
| 34 | 5.92 | 0.0558 | 0.1751 | 0.3554 | 0.0009 | 0.904 |
| 35 | 5.98 | 0.0462 | 0.1425 | 0.2888 | 0.0019 | 1.10 |
| 36 | 6.11 | 0.0778 | 0.2406 | 0.4882 | 0.0007 | 0.660 |
| 37 | 6.13 | 0.0619 | 0.1911 | 0.3892 | 0.0009 | 0.829 |
| 38 | 6.39 | 0.0666 | 0.2190 | 0.4499 | 0.0006 | 0.725 |
| 39 | 6.47 | 0.0568 | 0.1816 | 0.3715 | 0.0011 | 0.871 |
| 40 | 6.74 | 0.0908 | 0.2723 | 0.5509 | 0.0005 | 0.583 |
| 41 | 6.80 | 0.0450 | 0.1622 | 0.3376 | 0.0069 | 0.941 |
| 42 | 6.86 | 0.0778 | 0.2340 | 0.4746 | 0.0020 | 0.674 |
| 43 | 6.91 | 0.0434 | 0.1447 | 0.3005 | 0.0006 | 1.10 |
| 44 | 7.10 | 0.0637 | 0.2031 | 0.4177 | 0.0023 | 0.775 |
| 45 | 7.33 | 0.0637 | 0.2137 | 0.4479 | 0.0002 | 0.744 |
| 46 | 7.57 | 0.0640 | 0.1940 | 0.3959 | 0.0025 | 0.810 |
| 47 | 7.72 | 0.0611 | 0.2049 | 0.4273 | 0.0008 | 0.774 |
| 48 | 7.91 | 0.0561 | 0.1997 | 0.4220 | 0.0005 | 0.795 |
| 49 | 8.15 | 0.0801 | 0.2320 | 0.4703 | 0.0021 | 0.680 |
| 50 | 8.26 | 0.0624 | 0.1973 | 0.4060 | 0.0001 | 0.806 |
| 51 | 8.49 | 0.0645 | 0.1924 | 0.3935 | 0.0013 | 0.822 |
| 52 | 8.67 | 0.0754 | 0.2341 | 0.4828 | 0.0006 | 0.678 |
| 53 | 8.75 | 0.0653 | 0.2106 | 0.4422 | 0.0006 | 0.754 |
| 54 | 9.14 | 0.0677 | 0.2062 | 0.4289 | 0.0016 | 0.766 |
| 55 | 9.33 | 0.0768 | 0.2397 | 0.4981 | 0.0000 | 0.664 |
| 56 | 9.61 | 0.0767 | 0.2215 | 0.4533 | 0.0007 | 0.716 |
| 57 | 9.73 | 0.0889 | 0.2525 | 0.5148 | 0.0000 | 0.630 |
| 58 | 10.04 | 0.0638 | 0.1917 | 0.4032 | 0.0000 | 0.830 |
| 59 | 10.36 | 0.0827 | 0.2405 | 0.4963 | 0.0020 | 0.656 |
| 60 | 10.55 | 0.1088 | 0.3148 | 0.6436 | 0.0006 | 0.505 |
| 61 | 10.83 | 0.0963 | 0.2722 | 0.5581 | 0.0011 | 0.582 |
| 62 | 11.12 | 0.0661 | 0.1761 | 0.3548 | 0.0011 | 0.898 |
| 63 | 11.64 | 0.0940 | 0.2612 | 0.5345 | 0.0021 | 0.604 |
| 64 | 11.83 | 0.0644 | 0.1636 | 0.3263 | 0.0040 | 0.950 |
| 65 | 12.14 | 0.0624 | 0.1619 | 0.3267 | 0.0056 | 0.950 |
| 66 | 12.74 | 0.0911 | 0.2321 | 0.4675 | 0.0051 | 0.671 |
| 67 | 12.91 | 0.1286 | 0.3377 | 0.6876 | 0.0008 | 0.470 |
| 68 | 13.14 | 0.0927 | 0.2638 | 0.5749 | 0.0025 | 0.598 |
| 69 | 13.33 | 0.1567 | 0.3723 | 0.7470 | 0.0013 | 0.426 |
| 70 | 13.71 | 0.0950 | 0.2534 | 0.5232 | 0.0136 | 0.596 |
| 71 | 13.93 | 0.1537 | 0.3614 | 0.7280 | 0.0003 | 0.440 |
| 72 | 14.29 | 0.0780 | 0.1976 | 0.4043 | 0.0101 | 0.767 |
| 73 | 14.44 | 0.1549 | 0.3841 | 0.7827 | 0.0003 | 0.414 |
| 74 | 14.54 | 0.1417 | 0.3310 | 0.6601 | 0.0023 | 0.477 |
| 75 | 15.36 | 0.1388 | 0.3078 | 0.6015 | 0.0010 | 0.515 |
| 76 | 16.62 | 0.0734 | 0.1626 | 0.3195 | 0.0049 | 0.950 |
| 77 | 16.71 | 0.0670 | 0.1574 | 0.3167 | 0.0033 | 0.990 |
| 78 | 17.62 | 0.1225 | 0.2528 | 0.4863 | 0.0118 | 0.601 |
| 79 | 17.97 | 0.1261 | 0.2542 | 0.4891 | 0.0253 | 0.570 |
| 80 | 18.15 | 0.1093 | 0.2185 | 0.4236 | 0.0007 | 0.726 |
| 81 | 18.70 | 0.1651 | 0.3409 | 0.6619 | 0.0062 | 0.459 |
| 82 | 19.00 | 0.1798 | 0.3722 | 0.7202 | 0.0000 | 0.428 |
| 83 | 19.28 | 0.1352 | 0.2555 | 0.4907 | 0.0012 | 0.620 |
| 84 | 19.69 | 0.2675 | 0.4639 | 0.8586 | 0.0045 | 0.340 |
| 85 | 21.35 | 0.2202 | 0.5531 | 1.1204 | 0.0000 | 0.288 |
| 86 | 21.82 | 0.0045 | 0.0134 | 0.0294 | 0.0000 | 11.9 |
| 87 | 21.96 | 0.0039 | 0.0152 | 0.0367 | 0.0253 | 3.93 |
| 88 | 22.77 | 0.0040 | 0.0113 | 0.0240 | 0.0344 | 3.48 |
| 89 | 23.00 | 0.0036 | 0.0125 | 0.0264 | 0.0174 | 5.31 |
| 90 | 23.69 | 0.0632 | 0.1178 | 0.2211 | 0.0043 | 1.30 |
| 91 | 24.03 | 0.1464 | 0.2404 | 0.4310 | 0.0258 | 0.598 |
| 92 | 24.42 | 0.0866 | 0.1512 | 0.2758 | 0.0632 | 0.742 |
| 93 | 24.59 | 0.0191 | 0.0410 | 0.0794 | 1.1258 | 0.136 |
| 94 | 24.73 | 0.0117 | 0.0256 | 0.0501 | 0.1337 | 0.999 |
| 95 | 26.70 | 0.1224 | 0.2163 | 0.3943 | 0.0230 | 0.665 |
| 96 | 26.87 | 0.0781 | 0.1483 | 0.2768 | 0.0277 | 0.904 |
| 97 | 27.25 | 0.1248 | 0.3272 | 0.6648 | 0.0010 | 0.485 |
| 98 | 27.62 | 0.1631 | 0.2632 | 0.4624 | 0.0000 | 0.605 |
| 99 | 28.20 | 0.1327 | 0.2159 | 0.3807 | 0.0000 | 0.737 |
| 100 | 28.59 | 0.1167 | 0.2074 | 0.3741 | 0.0073 | 0.741 |
| 101 | 28.90 | 0.1735 | 0.3742 | 0.7146 | 0.0000 | 0.425 |
| 102 | 29.32 | 0.1342 | 0.2714 | 0.5155 | 0.0032 | 0.580 |
| 103 | 30.57 | 0.1033 | 0.1397 | 0.2280 | 0.0003 | 1.14 |
| 104 | 31.72 | 0.0780 | 0.1460 | 0.2648 | 0.0353 | 0.878 |
| 105 | 32.03 | 0.0046 | 0.0097 | 0.0198 | 0.3362 | 0.460 |
| 106 | 32.24 | 0.0089 | 0.0160 | 0.0311 | 0.2555 | 0.586 |
| 107 | 32.32 | 0.1675 | 0.2556 | 0.4357 | 0.0000 | 0.623 |
| 108 | 33.49 | 0.0790 | 0.1291 | 0.2232 | 0.0207 | 1.06 |
| 109 | 34.44 | 0.0848 | 0.1453 | 0.2541 | 0.0087 | 1.03 |
| 110 | 35.80 | 0.1297 | 0.2185 | 0.3781 | 0.0174 | 0.675 |
| 111 | 41.59 | 0.0315 | 0.1612 | 0.3713 | 0.0599 | 0.720 |
| 112 | 42.09 | 0.0682 | 0.3359 | 0.7720 | 0.0388 | 0.425 |
| 113 | 44.99 | 0.1115 | 0.2070 | 0.3643 | 0.0001 | 0.769 |
| 114 | 45.53 | 0.3389 | 0.6170 | 1.0780 | 0.0130 | 0.253 |

Over the whole mesh at 300 K, with the branches numbered by frequency and the means weighted by heat capacity:

| Branch | Mean THz | Heat capacity (kJ/(m³ K)) | Mean speed (km/s) | Mean width (THz) | Particle conductivity (mW/(m K)) |
| --- | --- | --- | --- | --- | --- |
| 1 | 1.14 | 26.3 | 1.192 | 0.0410 | 148.4 |
| 2 | 1.32 | 26.3 | 1.175 | 0.0407 | 158.2 |
| 3 | 1.52 | 26.3 | 1.071 | 0.0505 | 87.6 |
| 4 | 1.67 | 26.5 | 0.857 | 0.0589 | 27.4 |
| 5 | 1.83 | 26.4 | 0.917 | 0.0644 | 27.5 |
| 6 | 1.99 | 26.4 | 0.774 | 0.0693 | 21.4 |
| 7 | 2.14 | 26.4 | 0.769 | 0.0717 | 18.7 |
| 8 | 2.31 | 26.3 | 0.730 | 0.0732 | 13.4 |
| 9 | 2.45 | 26.3 | 0.640 | 0.0803 | 9.4 |
| 10 | 2.62 | 26.2 | 0.711 | 0.0869 | 11.2 |
| 11 | 2.79 | 26.2 | 0.616 | 0.1067 | 6.9 |
| 12 | 2.95 | 26.1 | 0.550 | 0.1160 | 5.8 |
| 13 | 3.11 | 26.1 | 0.496 | 0.1288 | 3.3 |
| 14 | 3.25 | 26.0 | 0.421 | 0.1402 | 2.4 |
| 15 | 3.41 | 26.0 | 0.490 | 0.1271 | 3.2 |
| 16 | 3.57 | 25.9 | 0.436 | 0.1308 | 2.5 |
| 17 | 3.75 | 25.8 | 0.420 | 0.1460 | 2.2 |
| 18 | 3.91 | 25.8 | 0.495 | 0.1450 | 2.9 |
| 19 | 4.05 | 25.7 | 0.478 | 0.1527 | 2.8 |
| 20 | 4.20 | 25.6 | 0.490 | 0.1538 | 2.9 |
| 21 | 4.33 | 25.6 | 0.384 | 0.1708 | 1.6 |
| 22 | 4.45 | 25.5 | 0.372 | 0.1694 | 1.5 |
| 23 | 4.56 | 25.5 | 0.395 | 0.1761 | 1.6 |
| 24 | 4.67 | 25.4 | 0.411 | 0.1757 | 1.8 |
| 25 | 4.80 | 25.3 | 0.415 | 0.1692 | 1.8 |
| 26 | 4.90 | 25.3 | 0.357 | 0.1768 | 1.3 |
| 27 | 5.02 | 25.2 | 0.441 | 0.1726 | 1.9 |
| 28 | 5.16 | 25.2 | 0.563 | 0.1769 | 3.1 |
| 29 | 5.29 | 25.1 | 0.487 | 0.1903 | 2.2 |
| 30 | 5.46 | 25.0 | 0.311 | 0.1853 | 0.9 |
| 31 | 5.57 | 24.9 | 0.372 | 0.1745 | 1.3 |
| 32 | 5.68 | 24.9 | 0.362 | 0.2094 | 1.1 |
| 33 | 5.79 | 24.8 | 0.391 | 0.2023 | 1.3 |
| 34 | 5.90 | 24.7 | 0.352 | 0.2072 | 0.9 |
| 35 | 6.04 | 24.6 | 0.394 | 0.1930 | 1.3 |
| 36 | 6.17 | 24.6 | 0.345 | 0.2172 | 0.9 |
| 37 | 6.31 | 24.5 | 0.326 | 0.2359 | 0.8 |
| 38 | 6.43 | 24.4 | 0.349 | 0.2230 | 1.0 |
| 39 | 6.58 | 24.3 | 0.414 | 0.2215 | 1.4 |
| 40 | 6.75 | 24.2 | 0.321 | 0.2443 | 0.8 |
| 41 | 6.87 | 24.1 | 0.415 | 0.2515 | 1.2 |
| 42 | 6.99 | 24.0 | 0.410 | 0.2295 | 1.5 |
| 43 | 7.12 | 23.9 | 0.473 | 0.2446 | 1.6 |
| 44 | 7.26 | 23.8 | 0.474 | 0.2434 | 1.6 |
| 45 | 7.44 | 23.7 | 0.289 | 0.2040 | 0.7 |
| 46 | 7.59 | 23.6 | 0.296 | 0.1829 | 0.8 |
| 47 | 7.77 | 23.4 | 0.424 | 0.1932 | 1.5 |
| 48 | 7.92 | 23.3 | 0.459 | 0.2148 | 1.5 |
| 49 | 8.13 | 23.2 | 0.277 | 0.2034 | 0.6 |
| 50 | 8.26 | 23.1 | 0.299 | 0.2101 | 0.7 |
| 51 | 8.61 | 22.8 | 0.281 | 0.2072 | 0.7 |
| 52 | 8.84 | 22.6 | 0.304 | 0.2099 | 0.9 |
| 53 | 9.00 | 22.5 | 0.465 | 0.2095 | 1.9 |
| 54 | 9.23 | 22.3 | 0.194 | 0.1986 | 0.3 |
| 55 | 9.47 | 22.1 | 0.294 | 0.2151 | 0.8 |
| 56 | 9.61 | 21.9 | 0.335 | 0.2250 | 0.8 |
| 57 | 9.90 | 21.7 | 0.372 | 0.2075 | 1.2 |
| 58 | 10.16 | 21.5 | 0.301 | 0.2150 | 0.7 |
| 59 | 10.41 | 21.2 | 0.551 | 0.2289 | 2.1 |
| 60 | 10.62 | 21.0 | 0.604 | 0.2695 | 2.2 |
| 61 | 10.99 | 20.7 | 0.624 | 0.2581 | 2.8 |
| 62 | 11.24 | 20.5 | 0.640 | 0.2232 | 3.2 |
| 63 | 11.61 | 20.1 | 0.390 | 0.2558 | 0.9 |
| 64 | 11.86 | 19.9 | 0.309 | 0.1958 | 0.7 |
| 65 | 12.15 | 19.6 | 0.457 | 0.1749 | 1.7 |
| 66 | 12.57 | 19.2 | 0.573 | 0.2171 | 2.3 |
| 67 | 12.82 | 19.0 | 0.401 | 0.3093 | 0.8 |
| 68 | 13.05 | 18.7 | 0.439 | 0.3048 | 0.9 |
| 69 | 13.37 | 18.4 | 0.407 | 0.2758 | 0.8 |
| 70 | 13.63 | 18.2 | 0.337 | 0.2860 | 0.5 |
| 71 | 14.00 | 17.8 | 0.301 | 0.2775 | 0.4 |
| 72 | 14.44 | 17.4 | 0.517 | 0.2866 | 1.3 |
| 73 | 14.89 | 16.9 | 0.672 | 0.4001 | 1.7 |
| 74 | 15.09 | 16.7 | 0.683 | 0.4153 | 2.0 |
| 75 | 15.78 | 16.1 | 0.696 | 0.3126 | 2.3 |
| 76 | 16.65 | 15.2 | 0.132 | 0.1695 | 0.1 |
| 77 | 16.74 | 15.1 | 0.154 | 0.1872 | 0.1 |
| 78 | 17.44 | 14.4 | 0.520 | 0.2935 | 0.9 |
| 79 | 17.97 | 13.9 | 0.240 | 0.2691 | 0.2 |
| 80 | 18.21 | 13.7 | 0.227 | 0.2381 | 0.2 |
| 81 | 18.58 | 13.4 | 0.561 | 0.2794 | 1.0 |
| 82 | 19.32 | 12.7 | 0.381 | 0.3116 | 0.6 |
| 83 | 19.62 | 12.4 | 0.469 | 0.4158 | 0.8 |
| 84 | 20.04 | 12.0 | 0.657 | 0.3873 | 1.0 |
| 85 | 21.73 | 10.6 | 0.086 | 0.1776 | 0.0 |
| 86 | 21.91 | 10.4 | 0.086 | 0.1448 | 0.1 |
| 87 | 22.52 | 9.9 | 1.131 | 0.2023 | 4.8 |
| 88 | 22.98 | 9.6 | 0.718 | 0.1646 | 2.1 |
| 89 | 23.28 | 9.4 | 0.605 | 0.2272 | 1.1 |
| 90 | 23.80 | 9.0 | 0.296 | 0.2955 | 0.3 |
| 91 | 24.05 | 8.8 | 0.589 | 0.2819 | 0.8 |
| 92 | 24.45 | 8.5 | 0.368 | 0.2221 | 0.4 |
| 93 | 24.61 | 8.4 | 0.207 | 0.7148 | 0.5 |
| 94 | 24.72 | 8.3 | 0.126 | 0.2488 | 0.3 |
| 95 | 26.53 | 7.1 | 0.598 | 0.2556 | 0.7 |
| 96 | 26.78 | 6.9 | 0.478 | 0.2353 | 0.6 |
| 97 | 27.10 | 6.7 | 0.710 | 0.3084 | 0.8 |
| 98 | 28.01 | 6.2 | 0.781 | 0.2994 | 1.7 |
| 99 | 28.58 | 5.9 | 0.571 | 0.2197 | 0.7 |
| 100 | 28.78 | 5.8 | 0.365 | 0.2409 | 0.3 |
| 101 | 29.47 | 5.4 | 1.111 | 0.2660 | 1.8 |
| 102 | 30.18 | 5.0 | 1.236 | 0.2782 | 2.6 |
| 103 | 30.70 | 4.8 | 0.497 | 0.2163 | 0.6 |
| 104 | 31.66 | 4.4 | 0.387 | 0.3127 | 0.2 |
| 105 | 31.99 | 4.2 | 0.094 | 0.1974 | 0.0 |
| 106 | 32.19 | 4.1 | 0.103 | 0.1845 | 0.0 |
| 107 | 32.81 | 3.9 | 1.021 | 0.2580 | 1.0 |
| 108 | 33.46 | 3.6 | 0.919 | 0.2829 | 0.7 |
| 109 | 34.32 | 3.3 | 0.905 | 0.1294 | 1.4 |
| 110 | 35.67 | 2.9 | 0.786 | 0.2619 | 0.5 |
| 111 | 41.50 | 1.5 | 0.464 | 0.1883 | 0.1 |
| 112 | 41.85 | 1.5 | 0.672 | 0.4783 | 0.1 |
| 113 | 45.45 | 1.0 | 0.762 | 0.2679 | 0.1 |
| 114 | 46.17 | 0.9 | 1.060 | 0.9713 | 0.1 |

The heat capacity comes to 2.06 MJ/(m³ K), and the last column to 0.661 W/(m K). The mean mode moves at 0.49 km/s and has a width of 0.20 THz, against a mean spacing between branches of 46.63/114 = 0.41 THz. Weighted by the particle conductivity, the median speed is 1.96 km/s, the median lifetime 4.8 ps and the median mean free path 8.4 nm.

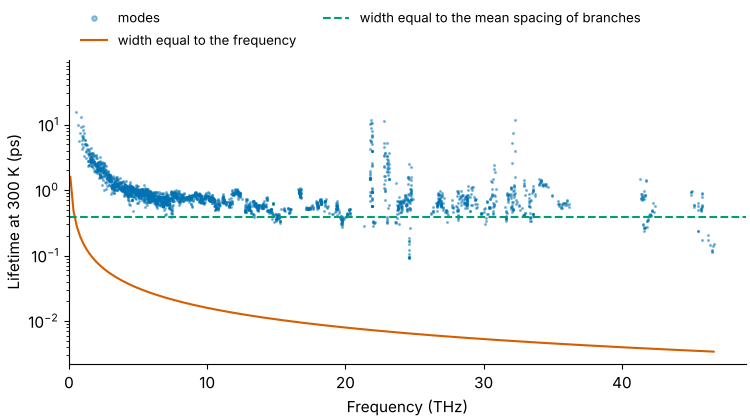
The lifetimes at 300 K of 2,500 modes of F3, picked at random from the mesh's distinct wave vectors. Modes below the dashed line overlap their neighbours, as do some above it where branches crowd. Below the solid line a mode would hardly oscillate, and none of those drawn lies there.

### The conductivity

Conductivities are in W/(m K). x, y and z are the Cartesian axes in which the conventional cell's unit vectors are a = (1.000, 0.000, 0.000), b = (−0.125, 0.992, 0.000), c = (−0.126, −0.327, 0.937).

| T (K) | xx | yy | zz | yz | xz | xy | Mean as particles | Mean between branches | Mean in total | Width ÷ frequency, capped at 100%, mean by heat capacity |
| --- | --- | --- | --- | --- | --- | --- | --- | --- | --- | --- |
| 50 | 8.915 | 2.986 | 5.739 | −0.413 | −0.872 | 0.001 | 5.855 | 0.025 | 5.880 | 0.4% |
| 100 | 3.388 | 1.145 | 2.131 | −0.156 | −0.287 | −0.012 | 2.112 | 0.110 | 2.221 | 1.0% |
| 150 | 2.301 | 0.782 | 1.420 | −0.111 | −0.169 | −0.012 | 1.312 | 0.189 | 1.501 | 1.5% |
| 200 | 1.886 | 0.644 | 1.141 | −0.094 | −0.121 | −0.012 | 0.971 | 0.253 | 1.224 | 2.0% |
| 300 | 1.560 | 0.543 | 0.918 | −0.082 | −0.079 | −0.012 | 0.661 | 0.346 | 1.007 | 2.8% |
| 400 | 1.426 | 0.512 | 0.830 | −0.076 | −0.060 | −0.011 | 0.513 | 0.410 | 0.923 | 3.5% |
| 500 | 1.349 | 0.502 | 0.787 | −0.074 | −0.049 | −0.011 | 0.422 | 0.458 | 0.879 | 4.2% |
| 600 | 1.297 | 0.502 | 0.763 | −0.072 | −0.042 | −0.011 | 0.359 | 0.494 | 0.854 | 5.0% |
| 750 | 1.243 | 0.508 | 0.743 | −0.070 | −0.034 | −0.011 | 0.294 | 0.537 | 0.831 | 6.1% |
| 900 | 1.206 | 0.519 | 0.735 | −0.069 | −0.029 | −0.011 | 0.249 | 0.571 | 0.820 | 7.2% |

At 300 K the principal values are 0.525, 0.926 and 1.57, and the terms between branches give 34% of the mean. From 300 to 600 K the mean goes as T to the power −0.24, where particles with a classical heat capacity would give −1. The value at 50 K hangs on few modes, and is the least sure.

With the heat capacity C, the mean conductivity gives the diffusivity κ/C, which sets how fast a change of temperature spreads, and the effusivity √(κC), which sets how much heat a surface takes up.

| T (K) | κ (W/(m K)) | C (MJ/(m³ K)) | Diffusivity (mm²/s) | Effusivity (W √s/(m² K)) |
| --- | --- | --- | --- | --- |
| 100 | 2.22 | 0.959 | 2.32 | 1460 |
| 300 | 1.01 | 2.06 | 0.489 | 1440 |
| 600 | 0.854 | 2.64 | 0.324 | 1500 |

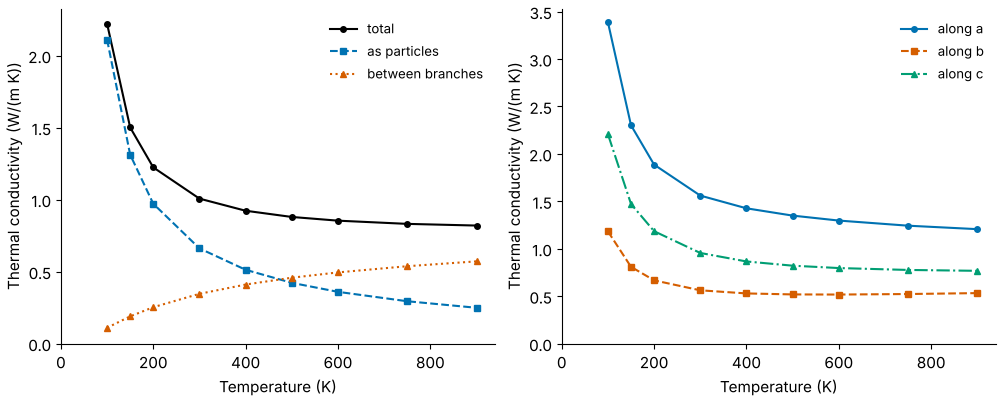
The lattice's thermal conductivity of F3, from the first run (on a mesh, with Lorentzian lines), as the mean over directions with its two parts (left), and in total along the conventional cell's axes (right).

### Which phonons carry it

| Frequency (THz) | Particle conductivity at 300 K (mW/(m K)) |
| --- | --- |
| 0.00 to 2.33 | 501.3 |
| 2.33 to 4.66 | 62.5 |
| 4.66 to 7.00 | 25.0 |
| 7.00 to 9.33 | 13.2 |
| 9.33 to 11.66 | 14.4 |
| 11.66 to 13.99 | 7.9 |
| 13.99 to 16.33 | 7.5 |
| 16.33 to 18.66 | 2.1 |
| 18.66 to 20.99 | 2.9 |
| 20.99 to 23.32 | 7.6 |
| 23.32 to 25.65 | 2.8 |
| 25.65 to 27.99 | 3.4 |
| 27.99 to 30.32 | 5.6 |
| 30.32 to 32.65 | 1.4 |
| 32.65 to 34.98 | 2.8 |
| 34.98 to 37.32 | 0.5 |
| 37.32 to 39.65 | 0.0 |
| 39.65 to 41.98 | 0.2 |
| 41.98 to 44.31 | 0.1 |
| 44.31 to 46.64 | 0.2 |

| Mean free path up to (nm) | Share of the particle conductivity |
| --- | --- |
| 0.24 | 1.1% |
| 0.48 | 6.2% |
| 0.96 | 16.1% |
| 1.9 | 24.9% |
| 3.9 | 34.6% |
| 7.7 | 47.1% |
| 15 | 57.9% |
| 31 | 75.5% |
| 62 | 96.9% |

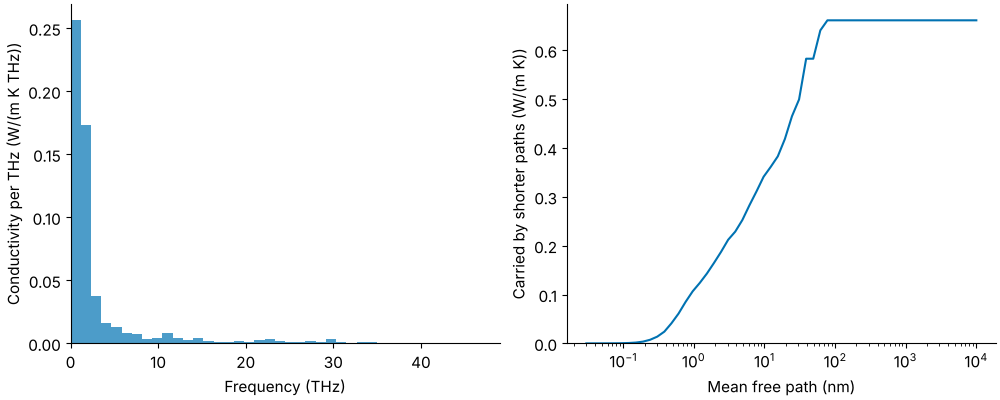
Which phonons of F3 carry the particle part of the conductivity at 300 K, by frequency (left) and accumulated over mean free path (right). Half of it comes from under 1.2 THz, and half from paths shorter than 8.4 nm.

Walls a distance L apart add a rate of about v/L to each mode. This is the mean conductivity with them, taking the terms between branches as unchanged, beside that of an isotopically pure crystal.

| T (K) | Large crystal | L = 10 nm | L = 30 nm | L = 100 nm | L = 1,000 nm | No isotopes |
| --- | --- | --- | --- | --- | --- | --- |
| 100 | 2.22 | 0.674 | 1.04 | 1.50 | 2.08 | 2.23 |
| 300 | 1.01 | 0.704 | 0.821 | 0.922 | 0.996 | 1.01 |
| 600 | 0.854 | 0.742 | 0.795 | 0.831 | 0.851 | 0.857 |

### Convergence

At 300 K, as means over directions in W/(m K):

| Run | Wave vectors | Range of the constants (Å) | As particles | Between branches | Total |
| --- | --- | --- | --- | --- | --- |
| Main | 128 | 5.31 | 0.661 | 0.346 | 1.007 |
| Coarser mesh | 54 | 5.31 | 0.570 | 0.339 | 0.909 |
| Coarser mesh and shorter range | 54 | 4.35 | 0.622 | 0.333 | 0.955 |

The bar below also uses the test against r²SCAN+rVV10 that was made for the thermal expansion, in which the potential's harmonic forces were 0.99 times DFT's, and its anharmonic ones 0.99 times.

The runs' differences give an error bar on the mean at 300 K. Where the finer mesh gives more, what a mesh misses is taken to go as its spacing. The particle part goes as the harmonic constants to the power 3.5, over the square of the cubic ones, and the coherence roughly as the root of the harmonic ones. Scaling each set to match DFT's forces gives the last two rows.

| Source | Arithmetic | Change (W/(m K)) |
| --- | --- | --- |
| Mesh, carried on to an endless one | (1.007 − 0.909)/(∛(128/54) − 1) | 0.294 |
| Range of the constants | 0.955 − 0.909 | 0.046 |
| The potential against DFT, in the particle part | 0.661 × (0.99²/0.99^3.5 − 1) | 0.010 |
| The potential against DFT, in the coherence | 0.346 × (1/√0.99 − 1) | 0.002 |

The root of the sum of their squares is 0.298 W/(m K).

A finite mesh misses the longest sound waves, and relaxation times treat collisions that keep the crystal momentum as if they resisted the flow. Both tend to make the value too low, and leaving out four-phonon scattering and defects makes it too high.

## The polymorph's values

At 300 K the mean is 1.0 ± 0.3 W/(m K). That bar is the mean's alone, and covers the mesh and the range of the third-order constants, and the potential's difference from DFT. It doesn't cover the harmonic supercell's size, four-phonon scattering, the shift of frequencies with temperature or defects, which may matter more.

At 300 K F3 conducts 1.56, 0.562 and 0.955 W/(m K) along its conventional axes a, b and c. Half of its particle part comes from mean free paths under 8.4 nm, and grains of 30 nm would bring the mean down to 0.821 W/(m K).

The potential has no spins, so magnetic order, its heat capacity and its coupling to the lattice are left out. For Yb in F3 42% of the rms force isn't harmonic at 600 K, so that element's motion is rough from there. No separate long-range electric term is added to the phonons, so the splitting of longitudinal from transverse optical modes is missing at Γ and rough near it. The values are for a perfect crystal, and assume that the phase survives at each temperature.


